# Core-level photoemission: MgGa2Ge20, polymorph F1

MgGa2Ge20 is treated as an alloy, with no charges.

A core electron's binding energy is the cost of taking it out, and has two parts. The first is the depth of its level in the ground state, which follows the electrostatic potential at the atom. The second is the energy that the other electrons gain as they screen the hole. The second's change between crystals can outweigh the first's, so both are calculated. What the hole adds to the depth is E(hole) − E(ground) + the level in that supercell + the images' correction, or in a metal less the Fermi level in place of that correction. Softer PAW files move the zero of all levels, so a supercell's level differs from that in the crystal's own cell.

The depths come from the crystal's own cell, in r²SCAN at a cutoff of 500 eV, on the structure that r²SCAN+rVV10 relaxed. They are repeated in LAK, a meta-GGA of another design, for an error bar. A level includes exchange and correlation, and feels the potential over its own shell, so its shifts differ from shell to shell, and from those of the electrostatic potential at the core. The holes are made one at a time in supercells, in the same functional at 450 eV with the atoms held, and with softer PAW files for the atoms that only screen. They are made on sites that are picked to differ in depth and in neighbours, and each other site takes the screening of the one that is most like it in both.

Every energy with a hole holds a constant of that atom's PAW file, so the sums below aren't binding energies, and only their differences between crystals or sites have meaning. Each crystal's energies are counted from its own valence top, or from its Fermi level if it has no gap. A spectrometer counts from the Fermi level, whose place in a gap depends on the sample, so a measurement would shift all of one insulator's lines together, and their spacings are the safer test. Spin–orbit partners, multiplets and satellites aren't calculated.

Ordering of polymorph F1: F1-1, R3m, 23 atoms, standing for orderings with 98% of the polymorph's weight at 300 K. Taken as metals: MgGa2Ge20, Ga.

For reference, Ge, Ga and Mg2Ge are relaxed in the same way and put through the same calculation. They made up the lowest mixture of competing phases at 0 K in the learned potential of the structure search. DFT may favour another mixture, so a sample that split could hold other phases, with other spectra.

## MgGa2Ge20, polymorph F1, ordering F1-1

Within 0.02 Å its space group is R3m, and its cell of 23 atoms has these vectors in Å, which fix x, y and z: a₁ = (-2.0269, 3.5107, 0.0000); a₂ = (2.0269, 3.5107, 0.0000); a₃ = (2.0269, -1.1702, -36.4030). Each atom's number in VASP's tables for this cell (a supercell has its own), its site and its fractional coordinates are:

```
  1 Mg1   0.81281 0.09359 0.71922
  2 Ga1   0.10496 0.44752 0.65744
  3 Ga2   0.18733 0.40634 0.78099
  4 Ge1   0.36690 0.31655 0.05035
  5 Ge2   0.48715 0.25643 0.23072
  6 Ge3   0.92541 0.53730 0.38811
  7 Ge4   0.66672 0.16664 0.50008
  8 Ge5   0.45402 0.77299 0.68103
  9 Ge6   0.23232 0.38384 0.84847
 10 Ge7   0.50493 0.74753 0.75740
 11 Ge8   0.05999 0.47001 0.58998
 12 Ge9   0.31864 0.84068 0.47796
 13 Ge10  0.71183 0.14408 0.56775
 14 Ge11  0.95893 0.02053 0.93840
 15 Ge12  0.91381 0.04310 0.87071
 16 Ge13  0.68550 0.65725 0.02825
 17 Ge14  0.53222 0.23389 0.29834
 18 Ge15  0.64035 0.67982 0.96053
 19 Ge16  0.13900 0.93050 0.20849
 20 Ge17  0.09348 0.95326 0.14023
 21 Ge18  0.41199 0.29400 0.11799
 22 Ge19  0.27349 0.86326 0.41023
 23 Ge20  0.88029 0.55985 0.32043
```

| Site | Atoms in the cell | Neighbours (within 1.2 times either atom's nearest, as they are or scaled by covalent radii, with no atom but hydrogen between; a cation among anions lists only those) |
| --- | --- | --- |
| Mg1 | 1 | 6 Ge at 2.72 Å; 6 Ga at 3.25 Å |
| Ga1 | 1 | 4 Ge at 2.46–2.49 Å; 3 Mg at 3.25 Å |
| Ga2 | 1 | 4 Ge at 2.46–2.49 Å; 3 Mg at 3.25 Å |
| Ge1 | 1 | 4 Ge at 2.46–2.47 Å |
| Ge2 | 1 | 4 Ge at 2.46–2.48 Å |
| Ge3 | 1 | 4 Ge at 2.46–2.48 Å |
| Ge4 | 1 | 4 Ge at 2.46–2.48 Å |
| Ge5 | 1 | 3 Ga at 2.49 Å; 3 Mg at 2.72 Å; 1 Ge at 2.78 Å |
| Ge6 | 1 | 1 Ga at 2.46 Å; 3 Ge at 2.48 Å |
| Ge7 | 1 | 3 Ga at 2.49 Å; 3 Mg at 2.72 Å; 1 Ge at 2.78 Å |
| Ge8 | 1 | 1 Ga at 2.46 Å; 3 Ge at 2.48 Å |
| Ge9 | 1 | 4 Ge at 2.47–2.48 Å |
| Ge10 | 1 | 4 Ge at 2.46–2.48 Å |
| Ge11 | 1 | 4 Ge at 2.46–2.48 Å |
| Ge12 | 1 | 4 Ge at 2.46–2.48 Å |
| Ge13 | 1 | 4 Ge at 2.47–2.47 Å |
| Ge14 | 1 | 4 Ge at 2.46–2.47 Å |
| Ge15 | 1 | 4 Ge at 2.47–2.48 Å |
| Ge16 | 1 | 4 Ge at 2.48–2.49 Å |
| Ge17 | 1 | 4 Ge at 2.48–2.49 Å |
| Ge18 | 1 | 4 Ge at 2.46–2.48 Å |
| Ge19 | 1 | 4 Ge at 2.47–2.48 Å |
| Ge20 | 1 | 4 Ge at 2.46–2.47 Å |

The ground state in r²SCAN, on a 10×10×1 mesh, where the Fermi level is at 3.6377 eV. Its core levels, by atom, are:

```
       N       E                     dE             d eps       ncg     rms          rms(c)
DAV:  37    -0.304644617354E+03    0.15509E-05   -0.38158E-05  5332   0.178E-02
   1 F= -.30464462E+03 E0= -.30464046E+03  d E =-.830726E-02

the core state eigenenergies are
   1-  1s  -1275.5282  2s    -79.9092  2p    -46.0329
   2-  1s -10287.9712  2s  -1276.5226  2p  -1114.3202  3s   -149.5439  3p    -99.4852
   3-  1s -10287.9720  2s  -1276.5233  2p  -1114.3209  3s   -149.5444  3p    -99.4858
   4-  1s -11021.0329  2s  -1386.4384  2p  -1214.7062  3s   -169.8953  3p   -116.2349
       3d    -27.8358
   5-  1s -11021.0212  2s  -1386.4263  2p  -1214.6941  3s   -169.8826  3p   -116.2222
       3d    -27.8228
   6-  1s -11021.0337  2s  -1386.4395  2p  -1214.7073  3s   -169.8966  3p   -116.2363
       3d    -27.8373
   7-  1s -11021.0143  2s  -1386.4207  2p  -1214.6884  3s   -169.8790  3p   -116.2187
       3d    -27.8200
   8-  1s -11020.7141  2s  -1386.1769  2p  -1214.4380  3s   -169.7013  3p   -116.0449
       3d    -27.6720
   9-  1s -11020.9635  2s  -1386.3714  2p  -1214.6392  3s   -169.8209  3p   -116.1604
       3d    -27.7618
  10-  1s -11020.7139  2s  -1386.1768  2p  -1214.4380  3s   -169.7014  3p   -116.0451
       3d    -27.6722
  11-  1s -11020.9629  2s  -1386.3709  2p  -1214.6386  3s   -169.8205  3p   -116.1600
       3d    -27.7615
  12-  1s -11021.0197  2s  -1386.4259  2p  -1214.6936  3s   -169.8832  3p   -116.2229
       3d    -27.8240
  13-  1s -11021.0219  2s  -1386.4261  2p  -1214.6940  3s   -169.8817  3p   -116.2213
       3d    -27.8216
  14-  1s -11021.0160  2s  -1386.4222  2p  -1214.6899  3s   -169.8797  3p   -116.2195
       3d    -27.8206
  15-  1s -11021.0225  2s  -1386.4266  2p  -1214.6946  3s   -169.8820  3p   -116.2216
       3d    -27.8218
  16-  1s -11021.0277  2s  -1386.4336  2p  -1214.7013  3s   -169.8905  3p   -116.2302
       3d    -27.8312
  17-  1s -11021.0339  2s  -1386.4400  2p  -1214.7077  3s   -169.8981  3p   -116.2378
       3d    -27.8389
  18-  1s -11021.0213  2s  -1386.4271  2p  -1214.6949  3s   -169.8839  3p   -116.2236
       3d    -27.8246
  19-  1s -11021.0322  2s  -1386.4357  2p  -1214.7039  3s   -169.8855  3p   -116.2249
       3d    -27.8246
  20-  1s -11021.0304  2s  -1386.4338  2p  -1214.7020  3s   -169.8835  3p   -116.2229
       3d    -27.8225
  21-  1s -11021.0192  2s  -1386.4241  2p  -1214.6919  3s   -169.8799  3p   -116.2195
       3d    -27.8200
  22-  1s -11021.0326  2s  -1386.4384  2p  -1214.7061  3s   -169.8949  3p   -116.2346
       3d    -27.8356
  23-  1s -11021.0294  2s  -1386.4360  2p  -1214.7037  3s   -169.8944  3p   -116.2341
       3d    -27.8355
```

The ground state in LAK, on a 10×10×1 mesh, where the Fermi level is at 3.9566 eV. Its core levels, by atom, are:

```
       N       E                     dE             d eps       ncg     rms          rms(c)
DAV:  41     0.275445075881E+03   -0.83095E-06   -0.54211E-06  3416   0.931E-03
   1 F= 0.27544508E+03 E0= 0.27544842E+03  d E =-.669379E-02

the core state eigenenergies are
   1-  1s  -1276.9127  2s    -81.2431  2p    -46.9336
   2-  1s -10299.8526  2s  -1282.0710  2p  -1120.6049  3s   -152.0998  3p   -101.6936
   3-  1s -10299.8483  2s  -1282.0670  2p  -1120.6008  3s   -152.0982  3p   -101.6920
   4-  1s -11033.7062  2s  -1392.5593  2p  -1221.5889  3s   -172.7163  3p   -118.7205
       3d    -29.4294
   5-  1s -11033.7035  2s  -1392.5554  2p  -1221.5852  3s   -172.7105  3p   -118.7145
       3d    -29.4228
   6-  1s -11033.6989  2s  -1392.5533  2p  -1221.5828  3s   -172.7121  3p   -118.7164
       3d    -29.4260
   7-  1s -11033.6656  2s  -1392.5232  2p  -1221.5523  3s   -172.6879  3p   -118.6926
       3d    -29.4038
   8-  1s -11033.4985  2s  -1392.3994  2p  -1221.4243  3s   -172.6113  3p   -118.6192
       3d    -29.3479
   9-  1s -11033.6180  2s  -1392.4777  2p  -1221.5070  3s   -172.6357  3p   -118.6405
       3d    -29.3522
  10-  1s -11033.4988  2s  -1392.3996  2p  -1221.4245  3s   -172.6115  3p   -118.6194
       3d    -29.3480
  11-  1s -11033.6151  2s  -1392.4753  2p  -1221.5045  3s   -172.6342  3p   -118.6389
       3d    -29.3509
  12-  1s -11033.6735  2s  -1392.5303  2p  -1221.5595  3s   -172.6932  3p   -118.6978
       3d    -29.4085
  13-  1s -11033.6703  2s  -1392.5269  2p  -1221.5561  3s   -172.6906  3p   -118.6953
       3d    -29.4060
  14-  1s -11033.6698  2s  -1392.5267  2p  -1221.5560  3s   -172.6902  3p   -118.6948
       3d    -29.4056
  15-  1s -11033.6745  2s  -1392.5304  2p  -1221.5597  3s   -172.6930  3p   -118.6977
       3d    -29.4080
  16-  1s -11033.6986  2s  -1392.5524  2p  -1221.5820  3s   -172.7102  3p   -118.7145
       3d    -29.4238
  17-  1s -11033.7131  2s  -1392.5657  2p  -1221.5955  3s   -172.7223  3p   -118.7264
       3d    -29.4351
  18-  1s -11033.6771  2s  -1392.5332  2p  -1221.5626  3s   -172.6950  3p   -118.6996
       3d    -29.4100
  19-  1s -11033.7169  2s  -1392.5670  2p  -1221.5971  3s   -172.7153  3p   -118.7192
       3d    -29.4265
  20-  1s -11033.7194  2s  -1392.5689  2p  -1221.5991  3s   -172.7161  3p   -118.7199
       3d    -29.4269
  21-  1s -11033.7051  2s  -1392.5563  2p  -1221.5862  3s   -172.7103  3p   -118.7143
       3d    -29.4223
  22-  1s -11033.6949  2s  -1392.5495  2p  -1221.5790  3s   -172.7088  3p   -118.7132
       3d    -29.4228
  23-  1s -11033.7085  2s  -1392.5617  2p  -1221.5913  3s   -172.7186  3p   -118.7228
       3d    -29.4318
```

A level's depth is the Fermi level less its own energy:

| Site | Shell | Depth in r²SCAN (eV) | Depth in LAK (eV) |
| --- | --- | --- | --- |
| Mg1 | 2p | 49.671 | 50.890 |
| Ga1 | 2p | 1117.958 | 1124.562 |
| Ga2 | 2p | 1117.959 | 1124.557 |
| Ge1 | 3d | 31.474 | 33.386 |
| Ge2 | 3d | 31.461 | 33.379 |
| Ge3 | 3d | 31.475 | 33.383 |
| Ge4 | 3d | 31.458 | 33.360 |
| Ge5 | 3d | 31.310 | 33.305 |
| Ge6 | 3d | 31.400 | 33.309 |
| Ge7 | 3d | 31.310 | 33.305 |
| Ge8 | 3d | 31.399 | 33.308 |
| Ge9 | 3d | 31.462 | 33.365 |
| Ge10 | 3d | 31.459 | 33.363 |
| Ge11 | 3d | 31.458 | 33.362 |
| Ge12 | 3d | 31.460 | 33.365 |
| Ge13 | 3d | 31.469 | 33.380 |
| Ge14 | 3d | 31.477 | 33.392 |
| Ge15 | 3d | 31.462 | 33.367 |
| Ge16 | 3d | 31.462 | 33.383 |
| Ge17 | 3d | 31.460 | 33.384 |
| Ge18 | 3d | 31.458 | 33.379 |
| Ge19 | 3d | 31.473 | 33.379 |
| Ge20 | 3d | 31.473 | 33.388 |

Its holes are made in a supercell of 92 atoms, in which a hole's images lie at least 8.1 Å away. It has no gap, so the electron stays in the cell, at the Fermi level.

A hole in Mg1's 2p shell, on a 5×5×1 mesh. The settings with the hole are below, and then the last cycles without it and with it.

```
ENCUT = 450
LREAL = Auto
NBANDS = 218
ISMEAR = 0
SIGMA = 0.1
METAGGA = R2SCAN
ICORELEVEL = 2
CLNT = 1
CLN = 2
CLL = 1
CLZ = 1
NELECT = 353.0

       N       E                     dE             d eps       ncg     rms          rms(c)
DAV:  15    -0.121808491406E+04    0.63299E-03   -0.97990E-04  4528   0.973E-02    0.525E-02
DAV:  16    -0.121808494822E+04   -0.34160E-04   -0.80750E-04  4710   0.454E-02
   1 F= -.12180849E+04 E0= -.12180689E+04  d E =-.321782E-01
the core state eigenenergies are
   1-  1s  -1275.7180  2s    -80.1017  2p    -46.2253

       N       E                     dE             d eps       ncg     rms          rms(c)
DAV:  11    -0.120745045737E+04   -0.49693E-03   -0.99257E-03  4926   0.165E-01    0.440E-01
DAV:  12    -0.120745040154E+04    0.55830E-04   -0.88849E-04  4550   0.483E-02
   1 F= -.12074504E+04 E0= -.12074391E+04  d E =-.226793E-01
```

VASP's list of core levels for the supercell without the hole has it at -46.2253 eV, and that run has its Fermi level at 3.4372 eV. So the hole adds (-1207.439) − (-1218.069) + (-46.225) − (3.437) = -39.033 eV to the level's depth.

A hole in Ga1's 2p shell, on a 5×5×1 mesh. The settings with the hole are below, and then the last cycles without it and with it.

```
ENCUT = 450
LREAL = Auto
NBANDS = 223
ISMEAR = 0
SIGMA = 0.1
NELECT = 363.0
METAGGA = R2SCAN
ICORELEVEL = 2
CLNT = 2
CLN = 2
CLL = 1
CLZ = 1

       N       E                     dE             d eps       ncg     rms          rms(c)
DAV:  21    -0.121812339422E+04    0.19803E-02   -0.44135E-04  4392   0.524E-02    0.642E-01
DAV:  22    -0.121812337594E+04    0.18276E-04   -0.19751E-04  2784   0.266E-02
   1 F= -.12181234E+04 E0= -.12181075E+04  d E =-.318187E-01
the core state eigenenergies are
   5-  1s -10288.1367  2s  -1276.6884  2p  -1114.4861  3s   -149.7069  3p    -99.6483

       N       E                     dE             d eps       ncg     rms          rms(c)
DAV:  12    -0.157353806956E+04   -0.14199E-04   -0.21124E-03  4800   0.736E-02    0.538E-01
DAV:  13    -0.157353801454E+04    0.55018E-04   -0.48732E-05  3072   0.197E-02
   1 F= -.15735380E+04 E0= -.15735268E+04  d E =-.224544E-01
```

VASP's list of core levels for the supercell without the hole has it at -1114.4861 eV, and that run has its Fermi level at 3.4599 eV. So the hole adds (-1573.527) − (-1218.107) + (-1114.486) − (3.460) = -1473.365 eV to the level's depth.

A hole in Ge5's 3d shell, on a 5×5×1 mesh. The settings with the hole are below, and then the last cycles without it and with it.

```
ENCUT = 450
LREAL = Auto
NBANDS = 218
ISMEAR = 0
SIGMA = 0.1
METAGGA = R2SCAN
ICORELEVEL = 2
CLNT = 3
CLN = 3
CLL = 2
CLZ = 1
NELECT = 353.0

       N       E                     dE             d eps       ncg     rms          rms(c)
DAV:  17    -0.121808511696E+04   -0.96174E-05   -0.97223E-04  4464   0.539E-02    0.288E-02
DAV:  18    -0.121808511468E+04    0.22794E-05   -0.23565E-05  2326   0.822E-03
   1 F= -.12180851E+04 E0= -.12180690E+04  d E =-.321758E-01
the core state eigenenergies are
  13-  1s -11020.9195  2s  -1386.3837  2p  -1214.6449  3s   -169.9040  3p   -116.2476
       3d    -27.8748

       N       E                     dE             d eps       ncg     rms          rms(c)
DAV:  15    -0.123063237294E+04   -0.13051E-03   -0.18451E-03  4616   0.712E-02    0.729E-02
DAV:  16    -0.123063235569E+04    0.17248E-04   -0.11874E-04  2640   0.193E-02
   1 F= -.12306324E+04 E0= -.12306216E+04  d E =-.215204E-01
```

VASP's list of core levels for the supercell without the hole has it at -27.8748 eV, and that run has its Fermi level at 3.4376 eV. So the hole adds (-1230.622) − (-1218.069) + (-27.875) − (3.438) = -43.865 eV to the level's depth.

A hole in Ge17's 3d shell, on a 5×5×1 mesh. The settings with the hole are below, and then the last cycles without it and with it.

```
ENCUT = 450
LREAL = Auto
NBANDS = 218
ISMEAR = 0
SIGMA = 0.1
METAGGA = R2SCAN
ICORELEVEL = 2
CLNT = 3
CLN = 3
CLL = 2
CLZ = 1
NELECT = 353.0

       N       E                     dE             d eps       ncg     rms          rms(c)
DAV:  12    -0.121808703896E+04   -0.24018E-02   -0.22638E-02  4632   0.231E-01    0.224E-01
DAV:  13    -0.121808712214E+04   -0.83189E-04   -0.64307E-04  4992   0.440E-02
   1 F= -.12180871E+04 E0= -.12180711E+04  d E =-.320593E-01
the core state eigenenergies are
  13-  1s -11021.1874  2s  -1386.5933  2p  -1214.8612  3s   -170.0473  3p   -116.3869
       3d    -27.9873

       N       E                     dE             d eps       ncg     rms          rms(c)
DAV:  13    -0.123019900582E+04    0.71972E-04   -0.20391E-03  4584   0.822E-02    0.456E-02
DAV:  14    -0.123019903528E+04   -0.29457E-04   -0.46736E-04  3784   0.349E-02
   1 F= -.12301990E+04 E0= -.12301819E+04  d E =-.342182E-01
```

VASP's list of core levels for the supercell without the hole has it at -27.9873 eV, and that run has its Fermi level at 3.4364 eV. So the hole adds (-1230.182) − (-1218.071) + (-27.987) − (3.436) = -43.535 eV to the level's depth.

| Site | Depth (eV) | Hole taken from | What it adds (eV) | Sum (eV) |
| --- | --- | --- | --- | --- |
| Mg1 | 49.671 | Mg1 | -39.033 | 10.638 |
| Ga1 | 1117.958 | Ga1 | -1473.365 | -355.407 |
| Ga2 | 1117.959 | Ga1 | -1473.365 | -355.407 |
| Ge1 | 31.474 | Ge17 | -43.535 | -12.061 |
| Ge2 | 31.461 | Ge17 | -43.535 | -12.074 |
| Ge3 | 31.475 | Ge17 | -43.535 | -12.059 |
| Ge4 | 31.458 | Ge17 | -43.535 | -12.077 |
| Ge5 | 31.310 | Ge5 | -43.865 | -12.555 |
| Ge6 | 31.400 | Ge17 | -43.535 | -12.135 |
| Ge7 | 31.310 | Ge5 | -43.865 | -12.555 |
| Ge8 | 31.399 | Ge17 | -43.535 | -12.135 |
| Ge9 | 31.462 | Ge17 | -43.535 | -12.073 |
| Ge10 | 31.459 | Ge17 | -43.535 | -12.075 |
| Ge11 | 31.458 | Ge17 | -43.535 | -12.076 |
| Ge12 | 31.460 | Ge17 | -43.535 | -12.075 |
| Ge13 | 31.469 | Ge17 | -43.535 | -12.066 |
| Ge14 | 31.477 | Ge17 | -43.535 | -12.058 |
| Ge15 | 31.462 | Ge17 | -43.535 | -12.072 |
| Ge16 | 31.462 | Ge17 | -43.535 | -12.072 |
| Ge17 | 31.460 | Ge17 | -43.535 | -12.074 |
| Ge18 | 31.458 | Ge17 | -43.535 | -12.077 |
| Ge19 | 31.473 | Ge17 | -43.535 | -12.061 |
| Ge20 | 31.473 | Ge17 | -43.535 | -12.061 |

## Ge, a competing phase

Within 0.02 Å its space group is Fd-3m, and its cell of 2 atoms has these vectors in Å, which fix x, y and z: a₁ = (0.0000, 2.8275, 2.8275); a₂ = (2.8275, 0.0000, 2.8275); a₃ = (2.8275, 2.8275, 0.0000). Each atom's number in VASP's tables for this cell (a supercell has its own), its site and its fractional coordinates are:

```
  1 Ge1   0.50000 0.50000 0.50000
  2 Ge1   0.75000 0.75000 0.75000
```

| Site | Atoms in the cell | Neighbours (within 1.2 times either atom's nearest, as they are or scaled by covalent radii, with no atom but hydrogen between; a cation among anions lists only those) |
| --- | --- | --- |
| Ge1 | 2 | 4 Ge at 2.45 Å |

The ground state in r²SCAN, on a 7×7×7 mesh, where the highest filled level is at 3.5624 and the lowest empty one at 4.0640 eV. Its core levels, by atom, are:

```
       N       E                     dE             d eps       ncg     rms          rms(c)
DAV:   6    -0.277140043522E+02    0.58763E-07   -0.12580E-08   848   0.607E-04
   1 F= -.27714004E+02 E0= -.27714004E+02  d E =-.192718E-24

the core state eigenenergies are
   1-  1s -11020.9352  2s  -1386.3549  2p  -1214.6205  3s   -169.8463  3p   -116.1874
       3d    -27.7954
   2-  1s -11020.9352  2s  -1386.3549  2p  -1214.6205  3s   -169.8463  3p   -116.1874
       3d    -27.7954
```

The ground state in LAK, on a 7×7×7 mesh, where the highest filled level is at 3.8195 and the lowest empty one at 4.6589 eV. Its core levels, by atom, are:

```
       N       E                     dE             d eps       ncg     rms          rms(c)
DAV:   7     0.249815979699E+02   -0.20743E-06   -0.49734E-07   880   0.296E-03
   1 F= 0.24981598E+02 E0= 0.24981598E+02  d E =-.305199E-25

the core state eigenenergies are
   1-  1s -11033.5903  2s  -1392.4586  2p  -1221.4860  3s   -172.6525  3p   -118.6581
       3d    -29.3745
   2-  1s -11033.5903  2s  -1392.4586  2p  -1221.4860  3s   -172.6525  3p   -118.6581
       3d    -29.3745
```

A level's depth is the highest filled level less its own energy:

| Site | Shell | Depth in r²SCAN (eV) | Depth in LAK (eV) |
| --- | --- | --- | --- |
| Ge1 | 3d | 31.358 | 33.194 |

Its holes are made in a supercell of 26 atoms, in which a hole's images lie at least 8.9 Å away. The electron leaves the cell, whose charge a uniform background cancels.

The charge's images are screened by the electrons' permittivity, which r²SCAN gives, for independent particles and at zero frequency, as:

```
  frequency dependent      REAL DIELECTRIC FUNCTION (independent particle, no local field effects) density-density
     E(ev)        X           Y           Z          XY          YZ          ZX
  --------------------------------------------------------------------------------------------------------------
    0.000000   27.819382   27.819382   27.819382    0.000000    0.000000    0.000000
```

With it, Ewald's sum for a point charge in this supercell gives 0.089 eV, which the images have taken off the hole's energy and is added back.

A hole in Ge1's 3d shell, on a 3×3×3 mesh. The settings with the hole are below, and then the last cycles without it and with it.

```
ENCUT = 450
LREAL = Auto
NBANDS = 60
ISMEAR = 0
SIGMA = 0.03
METAGGA = R2SCAN
ICORELEVEL = 2
CLNT = 1
CLN = 3
CLL = 2
CLZ = 1
NELECT = 104.0

       N       E                     dE             d eps       ncg     rms          rms(c)
DAV:   4    -0.360400641183E+03   -0.22684E-04   -0.10370E-04   864   0.406E-02    0.257E-02
DAV:   5    -0.360400634051E+03    0.71320E-05   -0.14476E-05   552   0.208E-02
   1 F= -.36040063E+03 E0= -.36040063E+03  d E =-.725129E-11
the core state eigenenergies are
   1-  1s -11020.9382  2s  -1386.3581  2p  -1214.6236  3s   -169.8496  3p   -116.1908
       3d    -27.7990

       N       E                     dE             d eps       ncg     rms          rms(c)
DAV:  10    -0.376471795057E+03   -0.11602E-03   -0.88845E-04   880   0.913E-02    0.234E-02
DAV:  11    -0.376471771089E+03    0.23968E-04   -0.16032E-04   752   0.505E-02
   1 F= -.37647177E+03 E0= -.37647177E+03  d E =-.204907E-18
```

VASP's list of core levels for the supercell without the hole has it at -27.7990 eV. So the hole adds (-376.472) − (-360.401) + (-27.799) + 0.089 = -43.781 eV to the level's depth.

| Site | Depth (eV) | Hole taken from | What it adds (eV) | Sum (eV) |
| --- | --- | --- | --- | --- |
| Ge1 | 31.358 | Ge1 | -43.781 | -12.423 |

## Ga, a competing phase

Within 0.02 Å its space group is Cmce, and its cell of 4 atoms has these vectors in Å, which fix x, y and z: a₁ = (2.2186, -3.7771, 0.0000); a₂ = (2.2186, 3.7771, 0.0000); a₃ = (0.0000, 0.0000, 4.5170). Each atom's number in VASP's tables for this cell (a supercell has its own), its site and its fractional coordinates are:

```
  1 Ga1   0.15553 0.84447 0.41328
  2 Ga1   0.34447 0.65553 0.91328
  3 Ga1   0.84447 0.15553 0.58672
  4 Ga1   0.65553 0.34447 0.08672
```

| Site | Atoms in the cell | Neighbours (within 1.2 times either atom's nearest, as they are or scaled by covalent radii, with no atom but hydrogen between; a cation among anions lists only those) |
| --- | --- | --- |
| Ga1 | 4 | 7 Ga at 2.48–2.75 Å |

The ground state in r²SCAN, on a 9×9×7 mesh, where the Fermi level is at 4.9964 eV. Its core levels, by atom, are:

```
       N       E                     dE             d eps       ncg     rms          rms(c)
DAV:   8    -0.458656323427E+02   -0.21751E-06   -0.27971E-07  4145   0.715E-03
   1 F= -.45865632E+02 E0= -.45863584E+02  d E =-.409661E-02

the core state eigenenergies are
   1-  1s -10286.3642  2s  -1274.9097  2p  -1112.7084  3s   -147.9146  3p    -97.8559
   2-  1s -10286.3642  2s  -1274.9097  2p  -1112.7084  3s   -147.9146  3p    -97.8559
   3-  1s -10286.3642  2s  -1274.9097  2p  -1112.7084  3s   -147.9146  3p    -97.8559
   4-  1s -10286.3642  2s  -1274.9097  2p  -1112.7084  3s   -147.9146  3p    -97.8559
```

The ground state in LAK, on a 9×9×7 mesh, where the Fermi level is at 5.3516 eV. Its core levels, by atom, are:

```
       N       E                     dE             d eps       ncg     rms          rms(c)
DAV:  10     0.538385568390E+02    0.37642E-06   -0.10879E-07  3846   0.427E-03
   1 F= 0.53838557E+02 E0= 0.53840748E+02  d E =-.438318E-02

the core state eigenenergies are
   1-  1s -10298.2342  2s  -1280.4469  2p  -1118.9815  3s   -150.4648  3p   -100.0592
   2-  1s -10298.2342  2s  -1280.4469  2p  -1118.9815  3s   -150.4648  3p   -100.0592
   3-  1s -10298.2342  2s  -1280.4469  2p  -1118.9815  3s   -150.4648  3p   -100.0592
   4-  1s -10298.2342  2s  -1280.4469  2p  -1118.9815  3s   -150.4648  3p   -100.0592
```

A level's depth is the Fermi level less its own energy:

| Site | Shell | Depth in r²SCAN (eV) | Depth in LAK (eV) |
| --- | --- | --- | --- |
| Ga1 | 2p | 1117.705 | 1124.333 |

Its holes are made in a supercell of 32 atoms, in which a hole's images lie at least 8.9 Å away. It has no gap, so the electron stays in the cell, at the Fermi level.

A hole in Ga1's 2p shell, on a 5×5×4 mesh. The settings with the hole are below, and then the last cycles without it and with it.

```
ENCUT = 450
LREAL = Auto
NBANDS = 68
ISMEAR = 0
SIGMA = 0.1
NELECT = 107.0
METAGGA = R2SCAN
ICORELEVEL = 2
CLNT = 1
CLN = 2
CLL = 1
CLZ = 1

       N       E                     dE             d eps       ncg     rms          rms(c)
DAV:   4    -0.366163044997E+03   -0.22960E-03   -0.10945E-03  9064   0.141E-01    0.314E-02
DAV:   5    -0.366163031914E+03    0.13083E-04   -0.70859E-05  5540   0.370E-02
   1 F= -.36616303E+03 E0= -.36614885E+03  d E =-.283659E-01
the core state eigenenergies are
   1-  1s -10288.8992  2s  -1277.4459  2p  -1115.2447  3s   -150.4424  3p   -100.3836

       N       E                     dE             d eps       ncg     rms          rms(c)
DAV:  11    -0.721970953444E+03   -0.33503E-04   -0.12483E-03  8304   0.136E-01    0.283E-02
DAV:  12    -0.721970950696E+03    0.27483E-05   -0.14594E-04  7072   0.672E-02
   1 F= -.72197095E+03 E0= -.72195737E+03  d E =-.271592E-01
```

VASP's list of core levels for the supercell without the hole has it at -1115.2447 eV, and that run has its Fermi level at 2.4838 eV. So the hole adds (-721.957) − (-366.149) + (-1115.245) − (2.484) = -1473.537 eV to the level's depth.

| Site | Depth (eV) | Hole taken from | What it adds (eV) | Sum (eV) |
| --- | --- | --- | --- | --- |
| Ga1 | 1117.705 | Ga1 | -1473.537 | -355.832 |

## Mg2Ge, a competing phase

Within 0.02 Å its space group is Fm-3m, and its cell of 3 atoms has these vectors in Å, which fix x, y and z: a₁ = (0.0000, 3.1699, 3.1699); a₂ = (3.1699, 0.0000, 3.1699); a₃ = (3.1699, 3.1699, 0.0000). Each atom's number in VASP's tables for this cell (a supercell has its own), its site and its fractional coordinates are:

```
  1 Mg1   0.75000 0.75000 0.75000
  2 Mg1   0.25000 0.25000 0.25000
  3 Ge1   0.00000 0.00000 0.00000
```

| Site | Atoms in the cell | Neighbours (within 1.2 times either atom's nearest, as they are or scaled by covalent radii, with no atom but hydrogen between; a cation among anions lists only those) |
| --- | --- | --- |
| Mg1 | 2 | 4 Ge at 2.75 Å; 6 Mg at 3.17 Å |
| Ge1 | 1 | 8 Mg at 2.75 Å |

The ground state in r²SCAN, on a 6×6×6 mesh, where the highest filled level is at 3.0999 and the lowest empty one at 3.5052 eV. Its core levels, by atom, are:

```
       N       E                     dE             d eps       ncg     rms          rms(c)
DAV:   8    -0.231806520602E+02    0.93510E-07   -0.81814E-09   320   0.488E-04
   1 F= -.23180652E+02 E0= -.23180652E+02  d E =-.192964E-11

the core state eigenenergies are
   1-  1s  -1274.9738  2s    -79.4137  2p    -45.5355
   2-  1s  -1274.9738  2s    -79.4137  2p    -45.5355
   3-  1s -11020.1576  2s  -1385.6234  2p  -1213.8864  3s   -169.0655  3p   -115.4055
       3d    -27.0288
```

The ground state in LAK, on a 6×6×6 mesh, where the highest filled level is at 3.1940 and the lowest empty one at 3.8776 eV. Its core levels, by atom, are:

```
       N       E                     dE             d eps       ncg     rms          rms(c)
DAV:   8     0.100936303505E+02    0.79618E-07   -0.33187E-08   416   0.114E-03
   1 F= 0.10093630E+02 E0= 0.10093630E+02  d E =-.160257E-14

the core state eigenenergies are
   1-  1s  -1276.5407  2s    -80.9187  2p    -46.6078
   2-  1s  -1276.5407  2s    -80.9187  2p    -46.6078
   3-  1s -11033.3105  2s  -1392.1871  2p  -1221.2181  3s   -172.2734  3p   -118.2745
       3d    -28.9849
```

A level's depth is the highest filled level less its own energy:

| Site | Shell | Depth in r²SCAN (eV) | Depth in LAK (eV) |
| --- | --- | --- | --- |
| Mg1 | 2p | 48.635 | 49.802 |
| Ge1 | 3d | 30.129 | 32.179 |

Its holes are made in a supercell of 24 atoms, in which a hole's images lie at least 9.0 Å away. The electron leaves the cell, whose charge a uniform background cancels.

The charge's images are screened by the electrons' permittivity, which r²SCAN gives, for independent particles and at zero frequency, as:

```
  frequency dependent      REAL DIELECTRIC FUNCTION (independent particle, no local field effects) density-density
     E(ev)        X           Y           Z          XY          YZ          ZX
  --------------------------------------------------------------------------------------------------------------
    0.000000   13.979213   13.979213   13.979213   -0.000000   -0.000000   -0.000000
```

With it, Ewald's sum for a point charge in this supercell gives 0.186 eV, which the images have taken off the hole's energy and is added back.

A hole in Mg1's 2p shell, on a 3×3×3 mesh. The hole pulls an empty level down to the valence top or below it, and the gap, which is negative if an empty level of one spin lies under a filled one of the other, goes from 0.41 to 0.29 eV. Electrons flow into that level, and the charge may spread. The settings with the hole are below, and then the last cycles without it and with it.

```
ENCUT = 450
LREAL = Auto
NBANDS = 40
ISMEAR = 0
SIGMA = 0.03
METAGGA = R2SCAN
ICORELEVEL = 2
CLNT = 1
CLN = 2
CLL = 1
CLZ = 1
NELECT = 64.0

       N       E                     dE             d eps       ncg     rms          rms(c)
DAV:   5    -0.185441611551E+03    0.48585E-04   -0.44337E-04   424   0.109E-01    0.556E-02
DAV:   6    -0.185441624856E+03   -0.13305E-04   -0.24625E-05   248   0.250E-02
   1 F= -.18544162E+03 E0= -.18544162E+03  d E =-.234904E-12
the core state eigenenergies are
   1-  1s  -1274.9742  2s    -79.4134  2p    -45.5352

       N       E                     dE             d eps       ncg     rms          rms(c)
DAV:   8    -0.178542353401E+03    0.12055E-03   -0.30108E-04   424   0.659E-02    0.431E-02
DAV:   9    -0.178542375712E+03   -0.22311E-04   -0.21762E-04   376   0.644E-02
   1 F= -.17854238E+03 E0= -.17854152E+03  d E =-.171403E-02
```

VASP's list of core levels for the supercell without the hole has it at -45.5352 eV. So the hole adds (-178.542) − (-185.442) + (-45.535) + 0.186 = -38.449 eV to the level's depth.

A hole in Ge1's 3d shell, on a 3×3×3 mesh. The settings with the hole are below, and then the last cycles without it and with it.

```
ENCUT = 450
LREAL = Auto
NBANDS = 40
ISMEAR = 0
SIGMA = 0.03
METAGGA = R2SCAN
ICORELEVEL = 2
CLNT = 2
CLN = 3
CLL = 2
CLZ = 1
NELECT = 64.0

       N       E                     dE             d eps       ncg     rms          rms(c)
DAV:   5    -0.185440874852E+03    0.41459E-04   -0.35555E-04   360   0.101E-01    0.480E-02
DAV:   6    -0.185440885574E+03   -0.10722E-04   -0.24558E-05   240   0.239E-02
   1 F= -.18544089E+03 E0= -.18544089E+03  d E =-.244139E-12
the core state eigenenergies are
  17-  1s -11020.1569  2s  -1385.6226  2p  -1213.8856  3s   -169.0642  3p   -115.4042
       3d    -27.0275

       N       E                     dE             d eps       ncg     rms          rms(c)
DAV:  11    -0.202122265624E+03   -0.32162E-04   -0.26948E-04   360   0.515E-02    0.903E-03
DAV:  12    -0.202122272375E+03   -0.67518E-05   -0.10392E-04   344   0.303E-02
   1 F= -.20212227E+03 E0= -.20212227E+03  d E =-.257658E-08
```

VASP's list of core levels for the supercell without the hole has it at -27.0275 eV. So the hole adds (-202.122) − (-185.441) + (-27.027) + 0.186 = -43.523 eV to the level's depth.

| Site | Depth (eV) | Hole taken from | What it adds (eV) | Sum (eV) |
| --- | --- | --- | --- | --- |
| Mg1 | 48.635 | Mg1 | -38.449 | 10.187 |
| Ge1 | 30.129 | Ge1 | -43.523 | -13.394 |

## Shifts

The mean of Ga's sums in Ga, weighted by atoms, is -355.832 eV. So Ga1's line lies at -355.407 − (-355.832) = +0.42 eV from it. The column without the hole is the same difference of the depths alone, and the error bar is how much that changes in LAK.

| Element | Reference | Mean of its sums (eV) |
| --- | --- | --- |
| Mg | Mg2Ge | 10.187 |
| Ga | Ga | -355.832 |
| Ge | Ge | -12.423 |

| Line | Phase | Site | Atoms | Reference | Shift (eV) | That shell's level, without the hole (eV) | Own hole |
| --- | --- | --- | --- | --- | --- | --- | --- |
| Mg 2p | F1-1 | Mg1 | 1 | Mg2Ge | +0.45 ± 0.24 | +1.04 | yes |
| Ga 2p | F1-1 | Ga1 | 1 | Ga | +0.42 ± 0.02 | +0.25 | yes |
| Ga 2p | F1-1 | Ga2 | 1 | Ga | +0.43 ± 0.03 | +0.25 | no |
| Ge 3d | F1-1 | Ge1 | 1 | Ge | +0.36 ± 0.08 | +0.12 | no |
| Ge 3d | F1-1 | Ge2 | 1 | Ge | +0.35 ± 0.08 | +0.10 | no |
| Ge 3d | F1-1 | Ge3 | 1 | Ge | +0.36 ± 0.07 | +0.12 | no |
| Ge 3d | F1-1 | Ge4 | 1 | Ge | +0.35 ± 0.07 | +0.10 | no |
| Ge 3d | F1-1 | Ge5 | 1 | Ge | -0.13 ± 0.16 | -0.05 | yes |
| Ge 3d | F1-1 | Ge6 | 1 | Ge | +0.29 ± 0.07 | +0.04 | no |
| Ge 3d | F1-1 | Ge7 | 1 | Ge | -0.13 ± 0.16 | -0.05 | no |
| Ge 3d | F1-1 | Ge8 | 1 | Ge | +0.29 ± 0.07 | +0.04 | no |
| Ge 3d | F1-1 | Ge9 | 1 | Ge | +0.35 ± 0.07 | +0.10 | no |
| Ge 3d | F1-1 | Ge10 | 1 | Ge | +0.35 ± 0.07 | +0.10 | no |
| Ge 3d | F1-1 | Ge11 | 1 | Ge | +0.35 ± 0.07 | +0.10 | no |
| Ge 3d | F1-1 | Ge12 | 1 | Ge | +0.35 ± 0.07 | +0.10 | no |
| Ge 3d | F1-1 | Ge13 | 1 | Ge | +0.36 ± 0.08 | +0.11 | no |
| Ge 3d | F1-1 | Ge14 | 1 | Ge | +0.37 ± 0.08 | +0.12 | no |
| Ge 3d | F1-1 | Ge15 | 1 | Ge | +0.35 ± 0.07 | +0.10 | no |
| Ge 3d | F1-1 | Ge16 | 1 | Ge | +0.35 ± 0.08 | +0.10 | no |
| Ge 3d | F1-1 | Ge17 | 1 | Ge | +0.35 ± 0.09 | +0.10 | yes |
| Ge 3d | F1-1 | Ge18 | 1 | Ge | +0.35 ± 0.08 | +0.10 | no |
| Ge 3d | F1-1 | Ge19 | 1 | Ge | +0.36 ± 0.07 | +0.12 | no |
| Ge 3d | F1-1 | Ge20 | 1 | Ge | +0.36 ± 0.08 | +0.12 | no |
| Ge 3d | Mg2Ge | Ge1 | 1 | Ge | -0.97 ± 0.21 | -1.23 | yes |

Where a hole closes the gap in one of two crystals that are compared, that crystal's correction for images is added to the ± of that line's shifts and spacings, and where it does in both, the difference between their corrections is.

The spacing of two elements' lines needs no valence top, and no correction for images while both holes stay compact, so its change from a competing phase is the surer mark. Its error bar is how much the same change, taken from the depths alone, differs in LAK.

| Lines | Phase | Competing phase | Difference of the mean sums (eV) | The same in the competing phase (eV) | Change (eV) |
| --- | --- | --- | --- | --- | --- |
| Ge 3d − Mg 2p | F1-1 | Mg2Ge | -22.763 | -23.580 | +0.82 ± 0.37 |

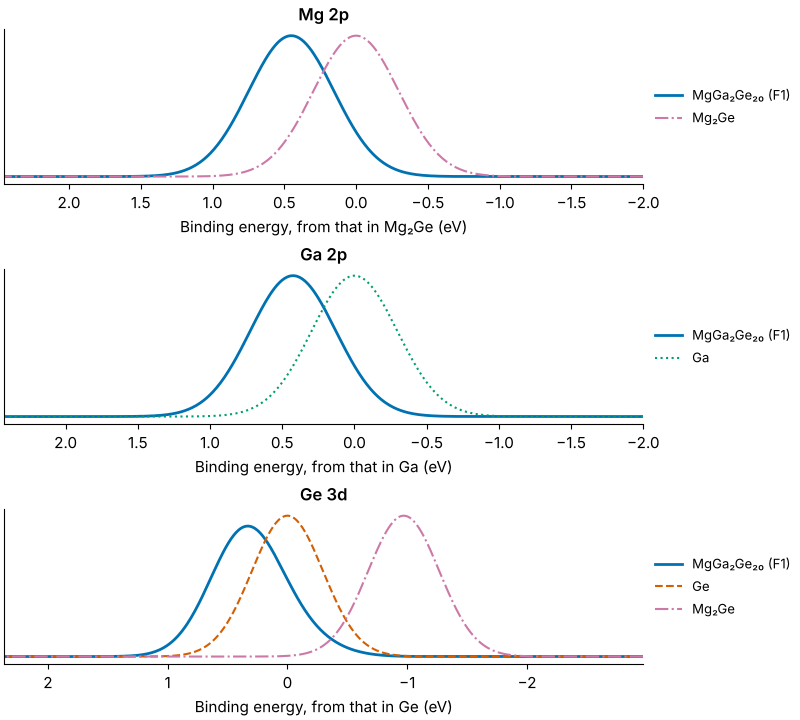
The core-level photoemission lines of MgGa2Ge20 (F1) and of its competing phases, with a core hole, in r²SCAN. Each crystal's energies are counted from its own valence top, or Fermi level if it has no gap, so unless both are metals, an offset between two crystals' lines includes the difference between those zeros. Each panel's zero is the mean line of the phase that its axis names. Lines are drawn 0.7 eV wide, without spin–orbit partners or satellites.

## Wall times

Each is the whole time from the start to the converged result. Like runs can differ several times over from one machine to another.

```
VASP, r²SCAN, core levels, MgGa2Ge20 (F1-1), 23 atoms, 500 eV, 10×10×1 k-points: 12.6 min on 16 virtual CPU cores (AMD EPYC)
VASP, LAK, core levels, MgGa2Ge20 (F1-1), 23 atoms, 500 eV, 10×10×1 k-points: 13.1 min on 16 virtual CPU cores (Intel(R) Xeon(R) Processor)
VASP, r²SCAN, ground state and a hole in Mg1's 2p, MgGa2Ge20 (F1-1), 92 atoms, 450 eV, 5×5×1 k-points: 24.4 min on 16 virtual CPU cores (AMD EPYC)
VASP, r²SCAN, ground state and a hole in Ga1's 2p, MgGa2Ge20 (F1-1), 92 atoms, 450 eV, 5×5×1 k-points: 39.2 min on 16 virtual CPU cores (Intel(R) Xeon(R) Processor @ 2.80GHz)
VASP, r²SCAN, ground state and a hole in Ge5's 3d, MgGa2Ge20 (F1-1), 92 atoms, 450 eV, 5×5×1 k-points: 31.4 min on 16 virtual CPU cores (Intel(R) Xeon(R) Processor @ 2.80GHz)
VASP, r²SCAN, ground state and a hole in Ge17's 3d, MgGa2Ge20 (F1-1), 92 atoms, 450 eV, 5×5×1 k-points: 35.4 min on 16 virtual CPU cores (AMD EPYC)
VASP, r²SCAN, core levels, Ge, 2 atoms, 500 eV, 7×7×7 k-points: 0.20 min on 16 virtual CPU cores (AMD EPYC)
VASP, LAK, core levels, Ge, 2 atoms, 500 eV, 7×7×7 k-points: 0.33 min on 16 virtual CPU cores (Intel(R) Xeon(R) Processor @ 2.80GHz)
VASP, r²SCAN, permittivity, Ge, 2 atoms, 450 eV, 10×10×10 k-points: 0.58 min on 16 virtual CPU cores (AMD EPYC)
VASP, r²SCAN, ground state and a hole in Ge1's 3d, Ge, 26 atoms, 450 eV, 3×3×3 k-points: 1.1 min on 16 virtual CPU cores (AMD EPYC)
VASP, r²SCAN, core levels, Ga, 4 atoms, 500 eV, 9×9×7 k-points: 0.45 min on 16 virtual CPU cores (AMD EPYC)
VASP, LAK, core levels, Ga, 4 atoms, 500 eV, 9×9×7 k-points: 0.97 min on 16 virtual CPU cores (Intel(R) Xeon(R) Processor @ 2.80GHz)
VASP, r²SCAN, ground state and a hole in Ga1's 2p, Ga, 32 atoms, 450 eV, 5×5×4 k-points: 8.0 min on 16 virtual CPU cores (AMD EPYC)
VASP, r²SCAN, core levels, Mg2Ge, 3 atoms, 500 eV, 6×6×6 k-points: 0.18 min on 16 virtual CPU cores (Intel(R) Xeon(R) Processor)
VASP, LAK, core levels, Mg2Ge, 3 atoms, 500 eV, 6×6×6 k-points: 0.27 min on 16 virtual CPU cores (AMD EPYC)
VASP, r²SCAN, permittivity, Mg2Ge, 3 atoms, 450 eV, 9×9×9 k-points: 0.37 min on 16 virtual CPU cores (AMD EPYC)
VASP, r²SCAN, ground state and a hole in Mg1's 2p, Mg2Ge, 24 atoms, 450 eV, 3×3×3 k-points: 1.1 min on 16 virtual CPU cores (AMD EPYC)
VASP, r²SCAN, ground state and a hole in Ge1's 3d, Mg2Ge, 24 atoms, 450 eV, 3×3×3 k-points: 1.5 min on 16 virtual CPU cores (Intel(R) Xeon(R) Processor)
```

Further known sources of error: a numerical error that none of the above covers.
